# The vibrations of AlCrGaAgBr8O

The nominal charges in AlCrGaAgBr8O are Al +3, Cr +3, Ga +3, Ag +1, Br -1 and O -2. These are the harmonic vibrations of its low states, in a learned interatomic potential.

## S1, at 0.0 meV/atom

Harmonic phonons, in a supercell of 52 atoms: the mean frequency is 5.27 THz and the highest 25.10 THz.
This small supercell only interpolates most wave vectors, so imaginary modes in it are weak evidence of instability. They came out at q = (0, 0.5, 0), 0.78i THz; q = (0, 0.5, 0.5), 0.75i THz; q = (0.5, 0, 0.5), 0.55i THz; q = (0.5, 0, 0), 0.50i THz.
On the mesh, 0.9% of the modes came out below 0.3i THz. Imaginary modes count as real in what follows.
The zero-point energy is 32.7 meV/atom. The vibrational free energy is -42.4 meV/atom at 300 K and -393.8 at 900 K, with entropies of 4.95 and 8.12 k per atom.

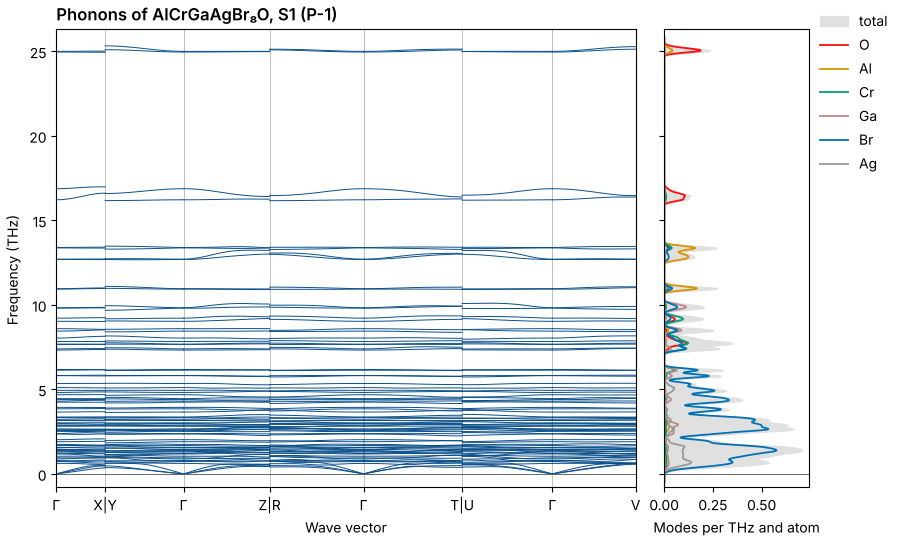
The phonon dispersion of S1, the lowest state, and its density of states by element, from finite displacements in a supercell of 416 atoms in the learned potential, with no splitting of longitudinal and transverse optical modes at Γ. No branch is imaginary. The search's smaller supercell had given 0.78i THz at q = (0, 0.5, 0), which this one doesn't bear out. The top tenth of the frequency range, which ends near 25.3 THz, is 80% O and 18% Al by kinetic energy, and the lowest 15% of the modes are 70% Br and 21% Ag.

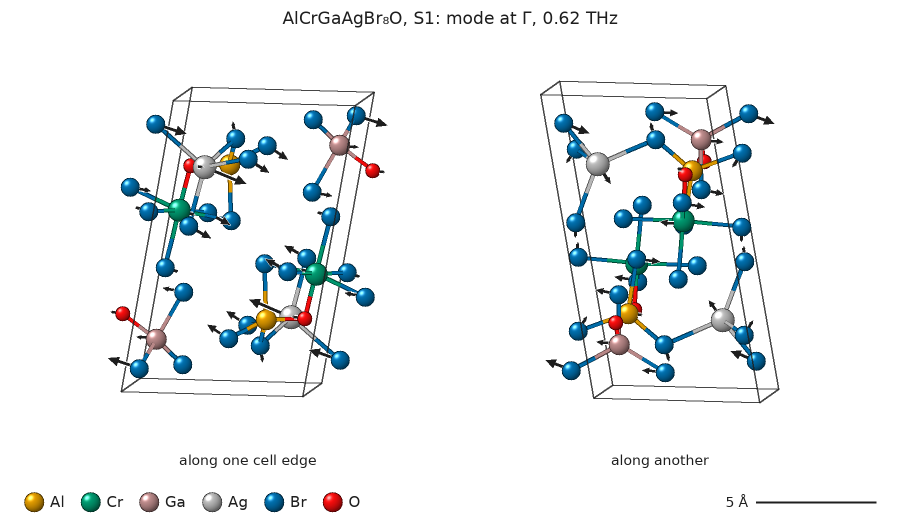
The lowest optical mode at Γ, in S1: 0.62 THz (21 cm⁻¹). By kinetic energy it is 55% Br and 40% Ag. The arrows give the atoms' displacements, much enlarged and seen along two edges of the cell. Those under 15% of the largest are left out.

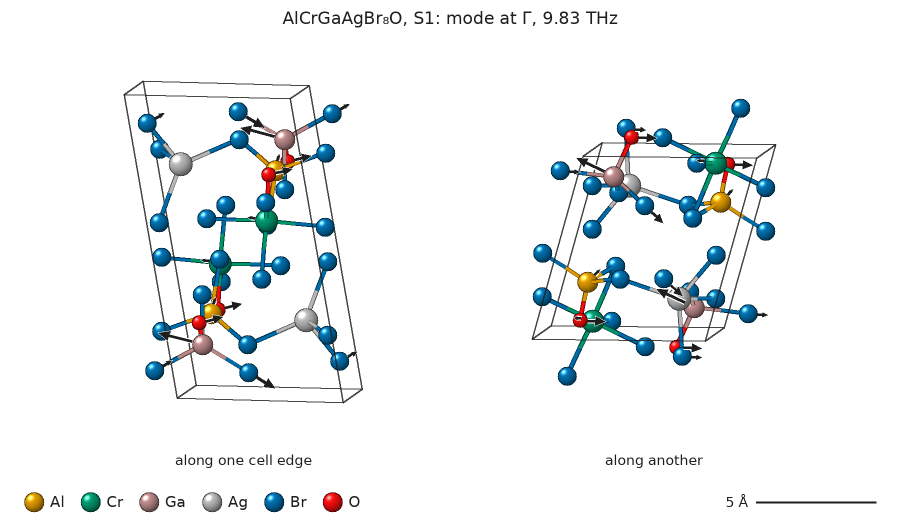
The mode at Γ in which Ga carries most of the motion, in S1: 9.83 THz (328 cm⁻¹). By kinetic energy it is 58% Ga and 34% Br. The arrows give the atoms' displacements, much enlarged and seen along two edges of the cell. Those under 15% of the largest are left out.

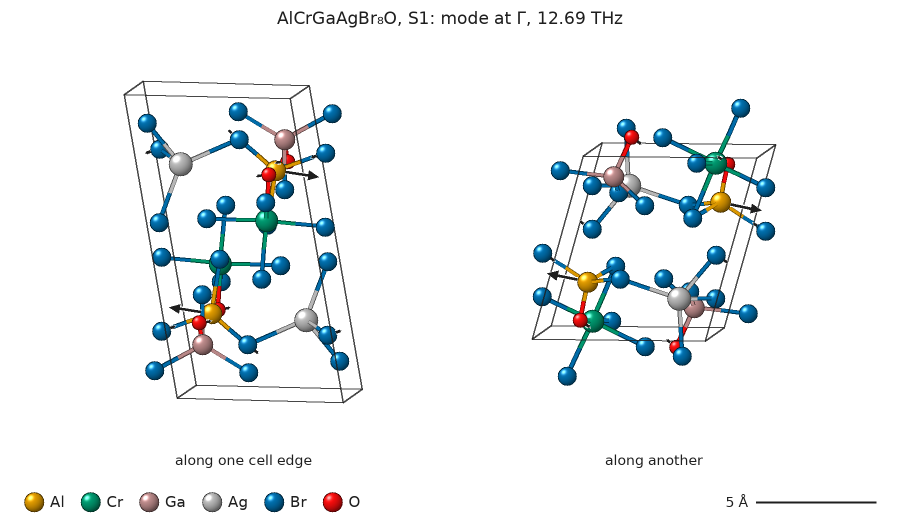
The mode at Γ in which Al carries most of the motion, in S1: 12.69 THz (423 cm⁻¹). By kinetic energy it is 81% Al and 16% Br. The arrows give the atoms' displacements, much enlarged and seen along two edges of the cell. Those under 15% of the largest are left out.

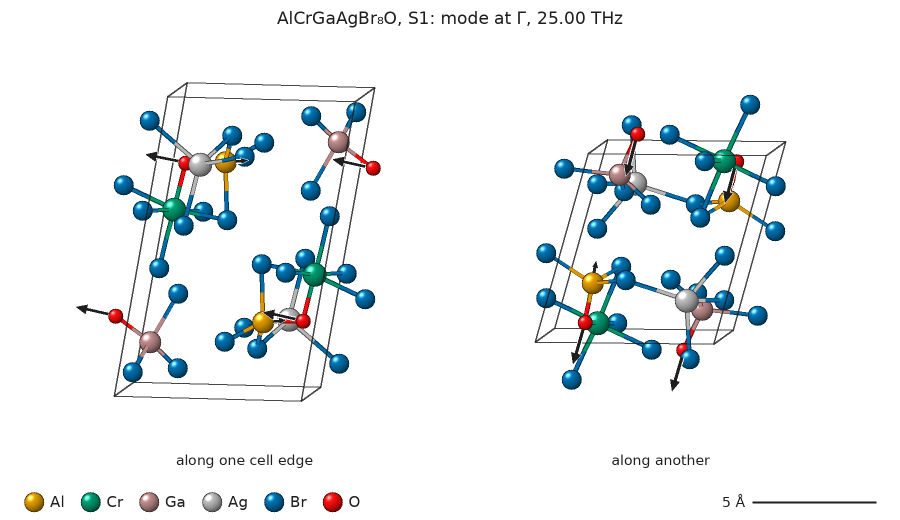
The highest mode at Γ, in S1: 25.00 THz (834 cm⁻¹). By kinetic energy it is 80% O and 18% Al. The arrows give the atoms' displacements, much enlarged and seen along two edges of the cell. Those under 15% of the largest are left out.

## S24, at +0.5 meV/atom

Harmonic phonons, in a supercell of 52 atoms: the mean frequency is 5.28 THz and the highest 24.99 THz.
This small supercell only interpolates most wave vectors, so imaginary modes in it are weak evidence of instability. They came out at q = (0.5, 0, 0.5), 0.65i THz; q = (0.5, 0, 0), 0.61i THz; q = (0, 0.5, 0), 0.53i THz; q = (0, 0.5, 0.5), 0.35i THz.
On the mesh, 0.9% of the modes came out below 0.3i THz. Imaginary modes count as real in what follows.
The zero-point energy is 32.8 meV/atom. The vibrational free energy is -40.5 meV/atom at 300 K and -388.2 at 900 K, with entropies of 4.87 and 8.04 k per atom.

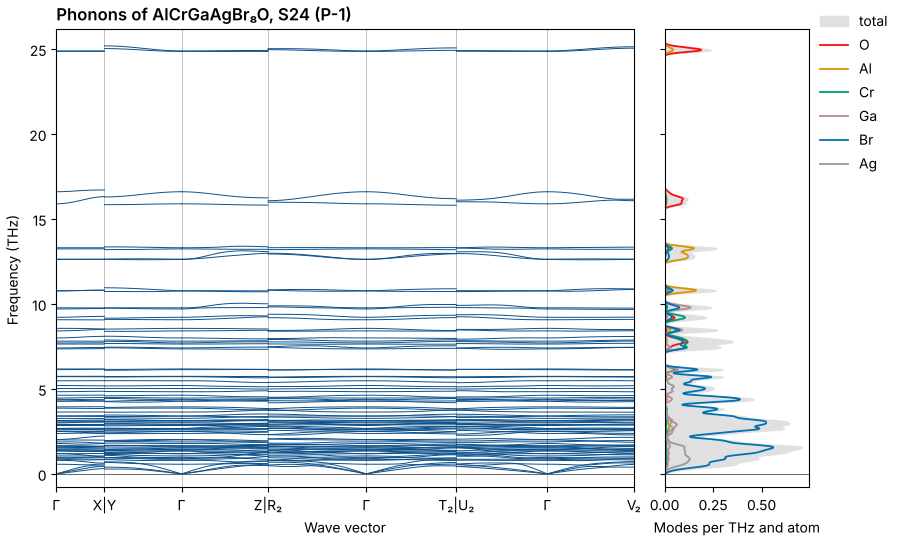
The phonon dispersion of S24, at +0.5 meV/atom, and its density of states by element, from finite displacements in a supercell of 416 atoms in the learned potential, with no splitting of longitudinal and transverse optical modes at Γ. No branch is imaginary. The search's smaller supercell had given 0.65i THz at q = (0.5, 0, 0.5), which this one doesn't bear out. The top tenth of the frequency range, which ends near 25.2 THz, is 80% O and 18% Al by kinetic energy, and the lowest 15% of the modes are 68% Br and 23% Ag.

## S73, at +1.1 meV/atom

Harmonic phonons, in a supercell of 52 atoms: the mean frequency is 5.28 THz and the highest 25.06 THz.
This small supercell only interpolates most wave vectors, so imaginary modes in it are weak evidence of instability. They came out at q = (0, 0.5, 0.5), 0.72i THz; q = (0.5, 0, 0.5), 0.63i THz; q = (0, 0.5, 0), 0.51i THz; q = (0, 0, 0.5), 0.46i THz.
On the mesh, 0.6% of the modes came out below 0.3i THz. Imaginary modes count as real in what follows.
The zero-point energy is 32.8 meV/atom. The vibrational free energy is -42.1 meV/atom at 300 K and -393.1 at 900 K, with entropies of 4.94 and 8.11 k per atom.

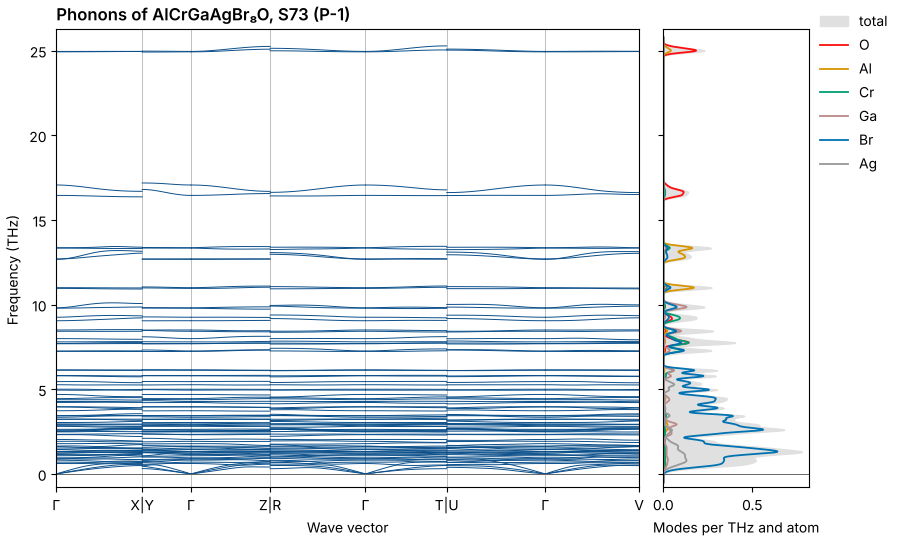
The phonon dispersion of S73, at +1.1 meV/atom, and its density of states by element, from finite displacements in a supercell of 416 atoms in the learned potential, with no splitting of longitudinal and transverse optical modes at Γ. No branch is imaginary. The search's smaller supercell had given 0.72i THz at q = (0, 0.5, 0.5), which this one doesn't bear out. The top tenth of the frequency range, which ends near 25.3 THz, is 80% O and 19% Al by kinetic energy, and the lowest 15% of the modes are 70% Br and 21% Ag.
